# The search for the structures of K2Rb2AgHgAs6S18

The nominal charges in K2Rb2AgHgAs6S18 are K +1, Rb +1, Ag +1, Hg +1, As +5 and S -2. A search relaxed 41322 starts, in cells of up to 60 atoms, and found 5188 distinct states, numbered from the lowest. These energies come from a learned interatomic potential, not from DFT, and are for static structures at zero pressure. They are in meV per atom above the lowest state. A structure is given by its space group, its conventional cell in Å and degrees, and one atom of each site, with its Wyckoff position and fractional coordinates. Wave vectors and meshes refer to the primitive cell that was calculated, which isn't always the one printed. An atom's neighbours are those within 1.2 times the distance of its nearest, with each distance scaled by the two atoms' covalent radii, and any within the sum of those radii.

## The course of the search

Of the states, 196 lie within 5 meV/atom of the lowest, 587 within 10, 2025 within 25, 3477 within 50 and 4865 within 100. After the first search, 3 more lineages each began from starts of their own, and then all were merged. Before the merger the first search ended at +10.0 meV/atom, and the others at +0.9, +17.2 and +14.1. No start reached the lowest state directly: it came from changing or reordering another, so a lower state may well exist. Within 50 meV/atom of it, starts reached 3472 states, 2828 of them only once and 150 twice. By the Chao1 estimate about 26473 more in that range were missed.

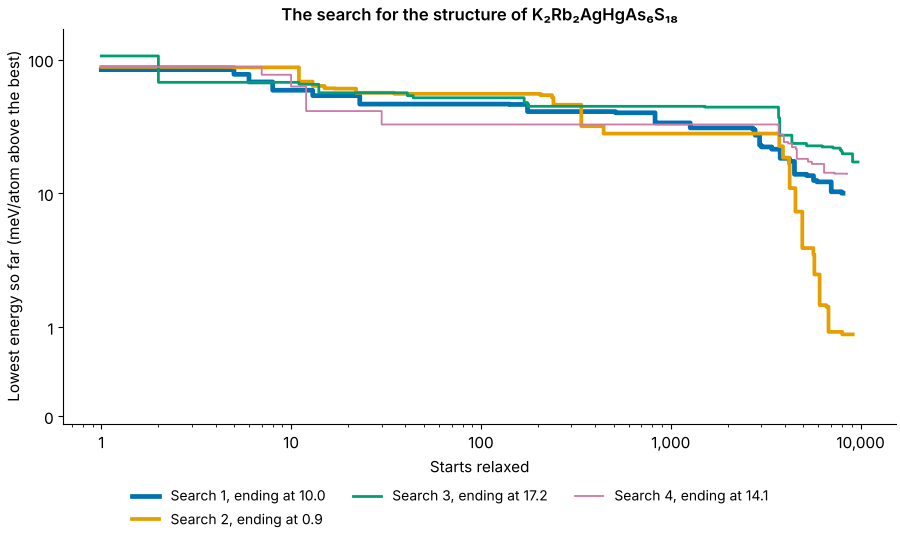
The lowest energy against the number of starts in 4 independent searches, which ended at 10.0, 0.9, 17.2 and 14.1 meV/atom above the lowest state. They were then merged, and 5,940 more starts, not shown, lowered it by 0.9 meV/atom. The energy axis is linear up to 1 meV/atom and logarithmic above.

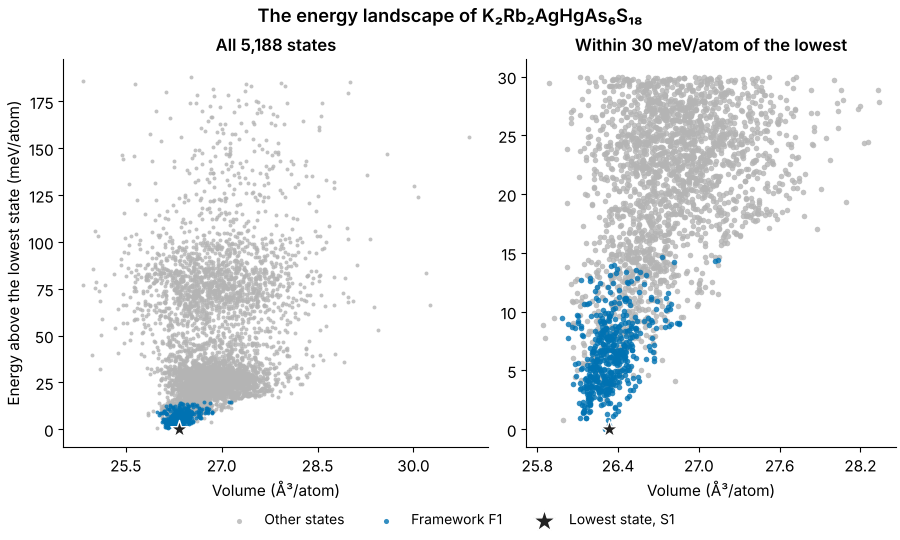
The energy and volume of the 5,188 states that the search relaxed fully, of which 2,698 lie within 30 meV/atom of the lowest. The lowest, S1, has space group P1 and 26.33 Å³/atom. Only the lower starts were followed to the end, so high states are under-counted. A framework's colour marks any state that loosely matches its geometry, in a cell of any size.

## The low-lying structures

S1, with 60 atoms in the cell that was calculated:
P1; a 7.059, b 14.891, c 15.399, α 92.6, β 93.4, γ 101.6
K 0.233 0.969 0.876
K 0.024 0.578 0.705
K 0.674 0.771 0.286
K 0.074 0.589 0.155
Rb 0.888 0.126 0.258
Rb 0.789 0.225 0.750
Rb 0.501 0.398 0.164
Rb 0.611 0.777 0.823
Ag 0.876 0.971 0.711
Ag 0.337 0.910 0.336
Hg 0.409 0.415 0.649
Hg 0.334 0.457 0.382
As 0.296 0.002 0.120
As 0.203 0.005 0.550
As 0.706 0.910 0.530
As 0.752 0.049 0.944
As 0.940 0.309 0.048
As 0.874 0.391 0.496
As 0.367 0.261 0.484
As 0.371 0.345 0.876
As 0.593 0.603 0.988
As 0.521 0.648 0.586
As 0.133 0.665 0.393
As 0.096 0.749 0.989
S 0.645 0.006 0.807
S 0.346 0.057 0.253
S 0.566 0.158 0.944
S 0.408 0.833 0.002
S 0.690 0.958 0.399
S 0.188 0.945 0.677
S 0.354 0.758 0.627
S 0.395 0.828 0.514
S 0.464 0.885 0.130
S 0.512 0.090 0.575
S 0.645 0.217 0.069
S 0.526 0.146 0.454
S 0.301 0.284 0.743
S 0.995 0.361 0.182
S 0.202 0.460 0.867
S 0.045 0.141 0.923
S 0.352 0.300 0.346
S 0.767 0.390 0.628
S 0.041 0.120 0.587
S 0.052 0.186 0.471
S 0.118 0.193 0.051
S 0.183 0.470 0.533
S 0.284 0.518 0.992
S 0.350 0.602 0.322
S 0.084 0.747 0.848
S 0.632 0.622 0.127
S 0.930 0.867 0.003
S 0.676 0.424 0.856
S 0.111 0.764 0.292
S 0.510 0.582 0.712
S 0.754 0.520 0.467
S 0.850 0.559 0.347
S 0.750 0.481 0.982
S 0.824 0.735 0.621
S 0.991 0.917 0.132
S 0.871 0.794 0.503
K has 6 to 8 S at 3.05–3.65 Å; Rb has 8 to 10 S at 3.19–4.11 Å (uncounted ones from 4.14); Ag has 2 or 3 S at 2.39–2.57 Å; Hg has 3 or 4 S at 2.38–2.66 Å; As has 3 S at 2.15–2.33 Å; S–S contacts of 2.06–2.08 Å.
Volume 26.33 Å³/atom. Energy 0.0 meV/atom.
By those neighbours, the K polyhedra share corners and edges with one another and form chains; the Rb polyhedra share corners, edges and faces with one another and form chains; no two Ag share an anion; the Hg polyhedra share corners with one another and form isolated groups; no two As share an anion. All the bonds between cations and anions together form sheets.

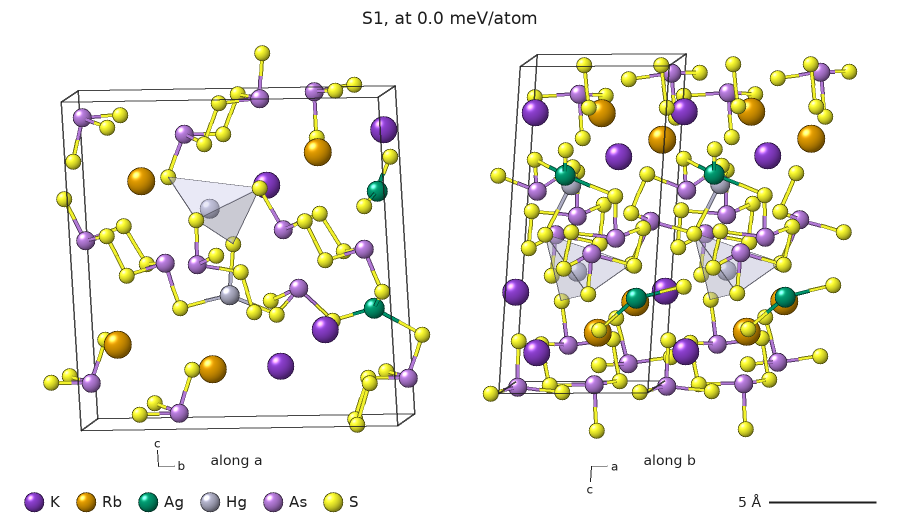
S1, at 0.0 meV/atom, seen along a (left) and along b (right), with its conventional cell outlined. Polyhedra are drawn round Hg where four to nine neighbours enclose it, and the bonds of K and Rb are left out.

S2, with 60 atoms in the cell that was calculated:
P1; a 7.074, b 14.882, c 15.358, α 92.9, β 93.0, γ 101.7
K 0.229 0.968 0.875
K 0.609 0.775 0.823
K 0.676 0.773 0.285
K 0.074 0.590 0.155
Rb 0.887 0.126 0.255
Rb 0.792 0.220 0.750
Rb 0.500 0.399 0.163
Rb 0.014 0.572 0.705
Ag 0.874 0.967 0.709
Ag 0.339 0.911 0.337
Hg 0.413 0.417 0.649
Hg 0.337 0.459 0.382
As 0.296 0.001 0.120
As 0.206 0.006 0.549
As 0.707 0.913 0.530
As 0.750 0.047 0.945
As 0.939 0.309 0.046
As 0.879 0.390 0.492
As 0.361 0.262 0.483
As 0.377 0.344 0.876
As 0.596 0.604 0.987
As 0.525 0.651 0.587
As 0.134 0.667 0.395
As 0.086 0.749 0.989
S 0.644 0.998 0.810
S 0.351 0.057 0.253
S 0.565 0.156 0.943
S 0.401 0.830 0.999
S 0.690 0.960 0.399
S 0.192 0.949 0.677
S 0.358 0.760 0.629
S 0.397 0.829 0.515
S 0.460 0.882 0.127
S 0.511 0.093 0.573
S 0.644 0.217 0.068
S 0.526 0.149 0.453
S 0.306 0.284 0.741
S 0.992 0.361 0.180
S 0.208 0.459 0.868
S 0.042 0.139 0.922
S 0.354 0.301 0.345
S 0.757 0.378 0.621
S 0.039 0.120 0.584
S 0.048 0.184 0.468
S 0.116 0.193 0.050
S 0.185 0.470 0.533
S 0.288 0.518 0.993
S 0.352 0.604 0.322
S 0.066 0.749 0.848
S 0.636 0.623 0.126
S 0.925 0.868 0.006
S 0.681 0.423 0.854
S 0.112 0.765 0.294
S 0.517 0.584 0.713
S 0.756 0.519 0.468
S 0.851 0.562 0.349
S 0.754 0.483 0.980
S 0.826 0.739 0.620
S 0.990 0.918 0.134
S 0.873 0.797 0.502
K has 6 or 7 S at 3.04–3.60 Å; Rb has 8 or 9 S at 3.19–3.93 Å (uncounted ones from 3.97); Ag has 2 or 3 S at 2.39–2.57 Å; Hg has 3 or 4 S at 2.38–2.67 Å; As has 3 S at 2.15–2.33 Å; S–S contacts of 2.06–2.08 Å.
Volume 26.30 Å³/atom. Energy 0.0 meV/atom.
By those neighbours, the K polyhedra share corners and edges with one another and form chains; the Rb polyhedra share corners, edges and faces with one another and form chains; no two Ag share an anion; the Hg polyhedra share corners with one another and form isolated groups; no two As share an anion. All the bonds between cations and anions together form sheets.

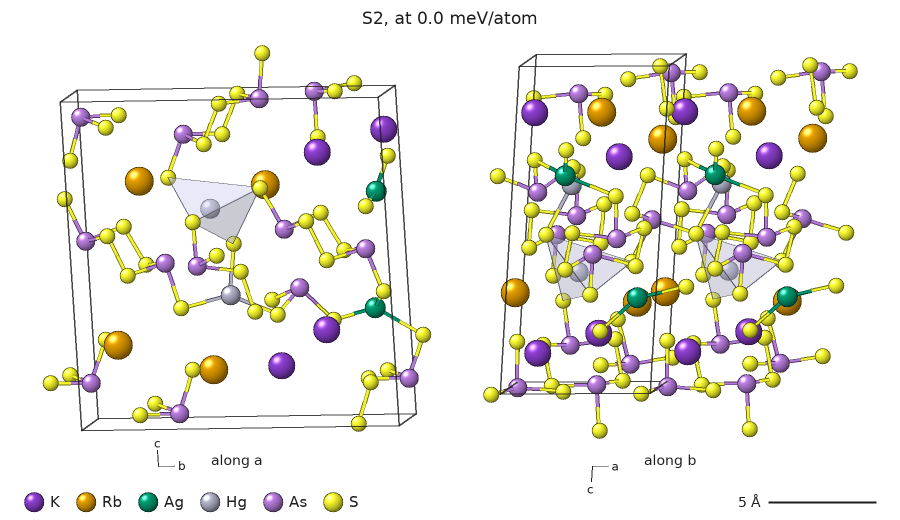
S2, at 0.0 meV/atom, seen along a (left) and along b (right), with its conventional cell outlined. Polyhedra are drawn round Hg where four to nine neighbours enclose it, and the bonds of K and Rb are left out.

S3, with 60 atoms in the cell that was calculated:
P1; a 7.052, b 14.837, c 15.475, α 92.8, β 93.2, γ 101.7
K 0.227 0.965 0.874
K 0.024 0.578 0.704
K 0.607 0.774 0.824
K 0.678 0.774 0.283
Rb 0.890 0.125 0.257
Rb 0.784 0.219 0.750
Rb 0.493 0.394 0.161
Rb 0.075 0.591 0.158
Ag 0.872 0.966 0.708
Ag 0.346 0.912 0.339
Hg 0.411 0.415 0.651
Hg 0.339 0.460 0.384
As 0.294 0.996 0.118
As 0.204 0.007 0.550
As 0.709 0.911 0.532
As 0.747 0.044 0.944
As 0.936 0.306 0.047
As 0.877 0.391 0.500
As 0.371 0.263 0.482
As 0.366 0.342 0.875
As 0.585 0.601 0.987
As 0.525 0.651 0.591
As 0.135 0.668 0.400
As 0.079 0.745 0.985
S 0.642 0.996 0.809
S 0.352 0.054 0.250
S 0.561 0.154 0.942
S 0.395 0.826 0.998
S 0.696 0.959 0.401
S 0.195 0.952 0.678
S 0.360 0.761 0.632
S 0.397 0.829 0.518
S 0.452 0.875 0.126
S 0.513 0.093 0.571
S 0.640 0.213 0.066
S 0.529 0.148 0.451
S 0.302 0.281 0.742
S 0.988 0.355 0.181
S 0.196 0.457 0.864
S 0.040 0.137 0.922
S 0.352 0.302 0.345
S 0.767 0.389 0.631
S 0.041 0.123 0.585
S 0.055 0.187 0.469
S 0.113 0.190 0.049
S 0.187 0.470 0.535
S 0.274 0.516 0.988
S 0.362 0.608 0.331
S 0.062 0.746 0.845
S 0.608 0.620 0.127
S 0.921 0.866 0.003
S 0.672 0.422 0.857
S 0.112 0.768 0.301
S 0.511 0.584 0.717
S 0.757 0.520 0.470
S 0.858 0.558 0.352
S 0.742 0.480 0.983
S 0.828 0.738 0.625
S 0.985 0.914 0.131
S 0.873 0.794 0.506
K has 6 to 8 S at 3.03–3.66 Å (uncounted ones from 3.71); Rb has 8 to 10 S at 3.21–4.09 Å (uncounted ones from 4.14); Ag has 2 or 3 S at 2.40–2.56 Å; Hg has 3 or 4 S at 2.37–2.66 Å; As has 3 S at 2.15–2.34 Å; S–S contacts of 2.06–2.08 Å.
Volume 26.33 Å³/atom. Energy +0.4 meV/atom.
By those neighbours, the K polyhedra share corners, edges and faces with one another and form isolated groups and chains; the Rb polyhedra share corners, edges and faces with one another and form chains; no two Ag share an anion; the Hg polyhedra share corners with one another and form isolated groups; no two As share an anion. All the bonds between cations and anions together form sheets.

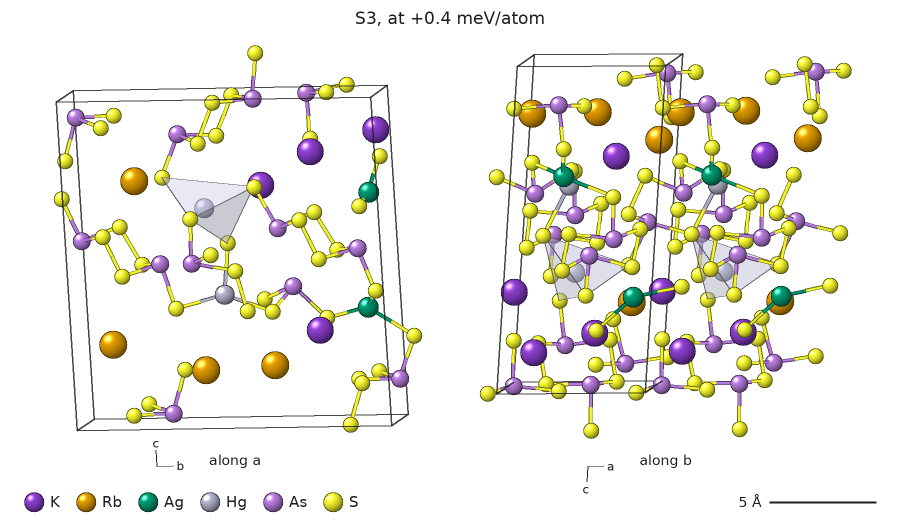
S3, at +0.4 meV/atom, seen along a (left) and along b (right), with its conventional cell outlined. Polyhedra are drawn round Hg where four to nine neighbours enclose it, and the bonds of K and Rb are left out.

S4, with 60 atoms in the cell that was calculated:
P1; a 7.070, b 14.922, c 15.333, α 92.6, β 92.5, γ 101.8
K 0.228 0.968 0.877
K 0.488 0.394 0.157
K 0.678 0.774 0.285
K 0.071 0.587 0.159
Rb 0.876 0.127 0.257
Rb 0.795 0.222 0.752
Rb 0.013 0.573 0.704
Rb 0.608 0.775 0.825
Ag 0.877 0.973 0.712
Ag 0.338 0.913 0.338
Hg 0.414 0.416 0.646
Hg 0.342 0.460 0.378
As 0.289 0.003 0.122
As 0.209 0.009 0.549
As 0.707 0.914 0.530
As 0.748 0.049 0.946
As 0.939 0.309 0.048
As 0.882 0.390 0.491
As 0.367 0.263 0.480
As 0.375 0.344 0.875
As 0.594 0.599 0.992
As 0.526 0.652 0.585
As 0.135 0.668 0.396
As 0.089 0.750 0.994
S 0.643 0.004 0.810
S 0.339 0.059 0.255
S 0.564 0.159 0.946
S 0.401 0.834 0.004
S 0.691 0.961 0.398
S 0.191 0.951 0.677
S 0.356 0.759 0.629
S 0.398 0.830 0.515
S 0.458 0.887 0.132
S 0.514 0.096 0.573
S 0.642 0.219 0.071
S 0.532 0.151 0.452
S 0.306 0.285 0.741
S 0.994 0.360 0.182
S 0.209 0.460 0.869
S 0.042 0.139 0.923
S 0.364 0.304 0.342
S 0.759 0.377 0.621
S 0.042 0.122 0.583
S 0.054 0.186 0.466
S 0.113 0.192 0.051
S 0.188 0.469 0.531
S 0.285 0.514 0.995
S 0.352 0.606 0.323
S 0.079 0.747 0.853
S 0.626 0.612 0.133
S 0.923 0.867 0.008
S 0.680 0.424 0.855
S 0.115 0.766 0.295
S 0.516 0.582 0.710
S 0.757 0.519 0.470
S 0.851 0.565 0.351
S 0.749 0.478 0.982
S 0.826 0.740 0.620
S 0.983 0.919 0.136
S 0.876 0.800 0.502
K has 7 or 8 S at 3.05–3.83 Å (uncounted ones from 3.74); Rb has 8 to 10 S at 3.17–4.02 Å (uncounted ones from 3.93); Ag has 2 or 3 S at 2.39–2.57 Å; Hg has 3 or 4 S at 2.37–2.66 Å; As has 3 S at 2.15–2.32 Å; S–S contacts of 2.06–2.08 Å.
Volume 26.33 Å³/atom. Energy +0.8 meV/atom.
By those neighbours, the K polyhedra share corners, edges and faces with one another and form isolated groups and chains; the Rb polyhedra share corners, edges and faces with one another and form chains and sheets; no two Ag share an anion; the Hg polyhedra share corners with one another and form isolated groups; no two As share an anion. All the bonds between cations and anions together form sheets.

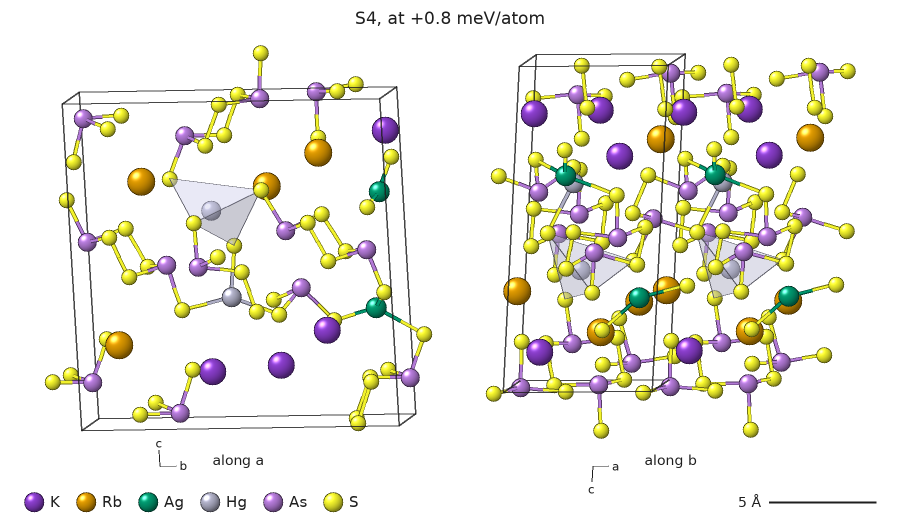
S4, at +0.8 meV/atom, seen along a (left) and along b (right), with its conventional cell outlined. Polyhedra are drawn round Hg where four to nine neighbours enclose it, and the bonds of K and Rb are left out.

S5, with 60 atoms in the cell that was calculated:
P1; a 6.978, b 14.963, c 15.119, α 86.1, β 89.9, γ 82.0
K 0.822 0.939 0.140
K 0.390 0.785 0.192
K 0.366 0.762 0.712
K 0.980 0.575 0.845
Rb 0.202 0.138 0.748
Rb 0.142 0.219 0.257
Rb 0.555 0.411 0.843
Rb 0.025 0.551 0.298
Ag 0.623 0.117 0.252
Ag 0.535 0.426 0.352
Hg 0.917 0.916 0.658
Hg 0.615 0.463 0.605
As 0.756 0.988 0.880
As 0.808 0.018 0.460
As 0.276 0.914 0.471
As 0.310 0.045 0.054
As 0.096 0.301 0.953
As 0.092 0.392 0.528
As 0.611 0.263 0.525
As 0.618 0.339 0.123
As 0.426 0.602 0.027
As 0.482 0.657 0.415
As 0.854 0.664 0.604
As 0.941 0.738 0.007
S 0.385 0.009 0.193
S 0.730 0.041 0.741
S 0.475 0.165 0.052
S 0.634 0.818 0.005
S 0.245 0.954 0.610
S 0.875 0.991 0.324
S 0.649 0.777 0.379
S 0.583 0.838 0.497
S 0.587 0.868 0.875
S 0.496 0.084 0.436
S 0.402 0.227 0.928
S 0.449 0.144 0.554
S 0.661 0.281 0.260
S 0.048 0.357 0.819
S 0.794 0.455 0.138
S 0.000 0.119 0.074
S 0.512 0.317 0.653
S 0.244 0.352 0.407
S 0.969 0.140 0.450
S 0.916 0.197 0.570
S 0.933 0.177 0.947
S 0.807 0.460 0.466
S 0.731 0.522 0.016
S 0.663 0.588 0.693
S 0.961 0.729 0.150
S 0.399 0.629 0.885
S 0.115 0.859 0.994
S 0.316 0.413 0.149
S 0.861 0.761 0.711
S 0.514 0.591 0.290
S 0.237 0.524 0.526
S 0.151 0.584 0.642
S 0.258 0.480 0.026
S 0.180 0.733 0.378
S 0.065 0.917 0.867
S 0.106 0.795 0.494
K has 6 or 7 S at 2.98–3.58 Å; Rb has 7 to 10 S at 3.26–3.88 Å (uncounted ones from 3.92); Ag has 4 S at 2.52–2.95 Å; Hg has 3 or 4 S at 2.43–2.90 Å; As has 3 S at 2.16–2.34 Å; S–S contacts of 2.06–2.07 Å.
Volume 25.99 Å³/atom. Energy +0.8 meV/atom.
By those neighbours, the K polyhedra share corners, edges and faces with one another and form chains; the Rb polyhedra share corners, edges and faces with one another and form chains; the Ag polyhedra share corners with one another and form isolated groups; no two Hg share an anion; no two As share an anion. All the bonds between cations and anions together form sheets.

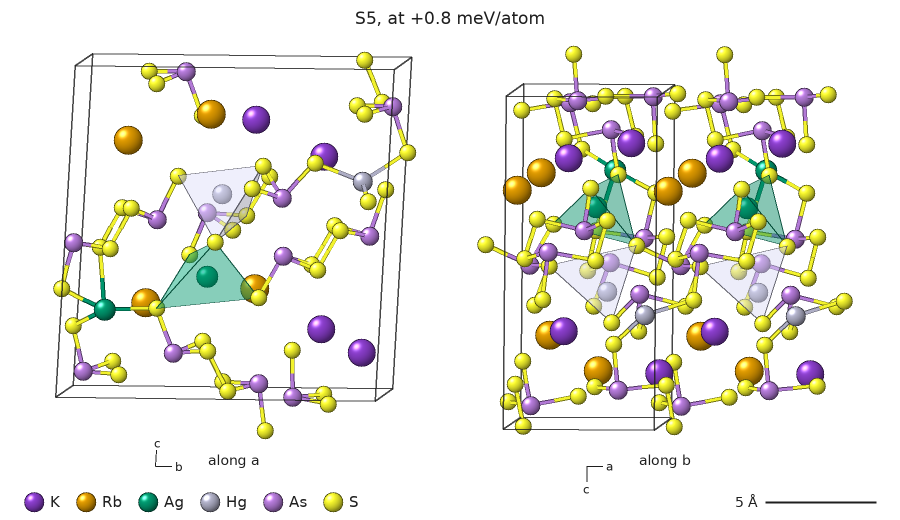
S5, at +0.8 meV/atom, seen along a (left) and along b (right), with its conventional cell outlined. Polyhedra are drawn round Ag and Hg where four to nine neighbours enclose it, and the bonds of K and Rb are left out.

S6, with 60 atoms in the cell that was calculated:
P1; a 7.009, b 14.957, c 15.235, α 93.5, β 90.7, γ 100.0
K 0.215 0.962 0.875
K 0.018 0.573 0.707
K 0.606 0.776 0.821
K 0.034 0.585 0.158
Rb 0.835 0.128 0.256
Rb 0.784 0.216 0.751
Rb 0.452 0.405 0.154
Rb 0.646 0.773 0.292
Ag 0.874 0.970 0.704
Ag 0.115 0.922 0.353
Hg 0.428 0.418 0.651
Hg 0.364 0.456 0.385
As 0.265 0.995 0.128
As 0.233 0.013 0.546
As 0.740 0.912 0.533
As 0.732 0.046 0.949
As 0.910 0.305 0.048
As 0.898 0.391 0.496
As 0.404 0.262 0.480
As 0.358 0.346 0.877
As 0.578 0.605 0.981
As 0.538 0.655 0.586
As 0.141 0.663 0.396
As 0.072 0.747 0.991
S 0.640 0.996 0.813
S 0.302 0.046 0.264
S 0.542 0.156 0.947
S 0.383 0.828 0.000
S 0.790 0.965 0.405
S 0.208 0.960 0.677
S 0.370 0.769 0.623
S 0.430 0.834 0.508
S 0.430 0.875 0.130
S 0.541 0.091 0.572
S 0.613 0.218 0.071
S 0.577 0.149 0.453
S 0.300 0.286 0.742
S 0.954 0.359 0.182
S 0.191 0.462 0.866
S 0.024 0.134 0.924
S 0.446 0.308 0.345
S 0.780 0.384 0.630
S 0.067 0.131 0.576
S 0.095 0.188 0.456
S 0.090 0.189 0.051
S 0.201 0.469 0.535
S 0.266 0.526 0.989
S 0.336 0.589 0.311
S 0.061 0.746 0.848
S 0.607 0.627 0.121
S 0.904 0.867 0.008
S 0.665 0.418 0.853
S 0.128 0.761 0.295
S 0.502 0.587 0.712
S 0.765 0.519 0.479
S 0.847 0.570 0.360
S 0.733 0.481 0.977
S 0.837 0.735 0.627
S 0.957 0.916 0.138
S 0.908 0.794 0.511
K has 7 or 8 S at 3.03–3.79 Å (uncounted ones from 3.80); Rb has 9 or 10 S at 3.21–3.96 Å; Ag has 2 or 3 S at 2.41–2.60 Å; Hg has 3 or 4 S at 2.38–2.62 Å; As has 3 S at 2.14–2.32 Å; S–S contacts of 2.06–2.08 Å.
Volume 26.16 Å³/atom. Energy +0.9 meV/atom.
By those neighbours, the K polyhedra share corners, edges and faces with one another and form isolated groups and chains; the Rb polyhedra share corners and edges with one another and form chains and sheets; no two Ag share an anion; the Hg polyhedra share corners with one another and form isolated groups; no two As share an anion. All the bonds between cations and anions together form sheets.

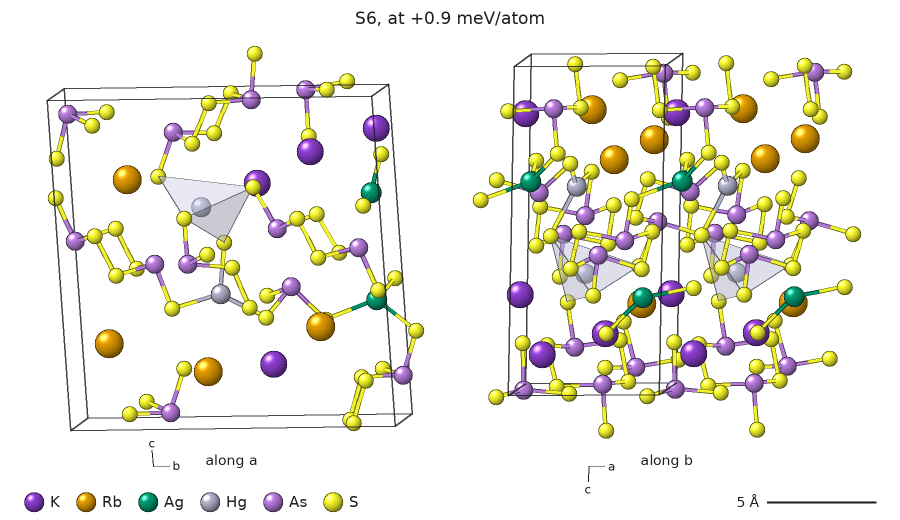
S6, at +0.9 meV/atom, seen along a (left) and along b (right), with its conventional cell outlined. Polyhedra are drawn round Hg where four to nine neighbours enclose it, and the bonds of K and Rb are left out.

S7, with 60 atoms in the cell that was calculated:
P1; a 7.030, b 14.934, c 15.202, α 93.6, β 90.7, γ 100.3
K 0.214 0.962 0.873
K 0.606 0.775 0.822
K 0.651 0.771 0.288
K 0.040 0.586 0.158
Rb 0.825 0.126 0.253
Rb 0.788 0.214 0.748
Rb 0.454 0.403 0.153
Rb 0.005 0.567 0.706
Ag 0.870 0.967 0.702
Ag 0.110 0.926 0.353
Hg 0.428 0.417 0.648
Hg 0.367 0.460 0.383
As 0.264 0.997 0.128
As 0.226 0.010 0.542
As 0.733 0.912 0.529
As 0.732 0.044 0.947
As 0.911 0.305 0.046
As 0.898 0.390 0.488
As 0.391 0.261 0.478
As 0.366 0.343 0.875
As 0.582 0.604 0.981
As 0.536 0.654 0.585
As 0.140 0.667 0.396
As 0.076 0.748 0.991
S 0.638 0.994 0.810
S 0.296 0.050 0.263
S 0.543 0.154 0.944
S 0.385 0.830 0.001
S 0.771 0.960 0.398
S 0.203 0.959 0.673
S 0.367 0.767 0.623
S 0.424 0.832 0.507
S 0.431 0.878 0.132
S 0.532 0.090 0.568
S 0.613 0.217 0.069
S 0.568 0.150 0.450
S 0.306 0.285 0.739
S 0.955 0.358 0.181
S 0.199 0.459 0.867
S 0.024 0.133 0.922
S 0.443 0.311 0.345
S 0.767 0.371 0.618
S 0.057 0.127 0.571
S 0.085 0.185 0.450
S 0.089 0.188 0.050
S 0.198 0.468 0.533
S 0.272 0.523 0.990
S 0.343 0.595 0.312
S 0.064 0.746 0.849
S 0.613 0.626 0.122
S 0.906 0.866 0.008
S 0.672 0.418 0.852
S 0.123 0.764 0.294
S 0.506 0.585 0.711
S 0.767 0.519 0.476
S 0.850 0.571 0.358
S 0.739 0.481 0.976
S 0.834 0.737 0.625
S 0.956 0.917 0.138
S 0.901 0.795 0.507
K has 7 to 9 S at 3.04–3.78 Å (uncounted ones from 3.84); Rb has 8 to 10 S at 3.19–3.86 Å (uncounted ones from 3.95); Ag has 2 or 3 S at 2.40–2.61 Å; Hg has 3 or 4 S at 2.38–2.64 Å; As has 3 S at 2.14–2.32 Å; S–S contacts of 2.06–2.08 Å.
Volume 26.11 Å³/atom. Energy +0.9 meV/atom.
By those neighbours, the K polyhedra share corners, edges and faces with one another and form chains; the Rb polyhedra share corners and edges with one another and form chains; no two Ag share an anion; the Hg polyhedra share corners with one another and form isolated groups; no two As share an anion. All the bonds between cations and anions together form sheets.

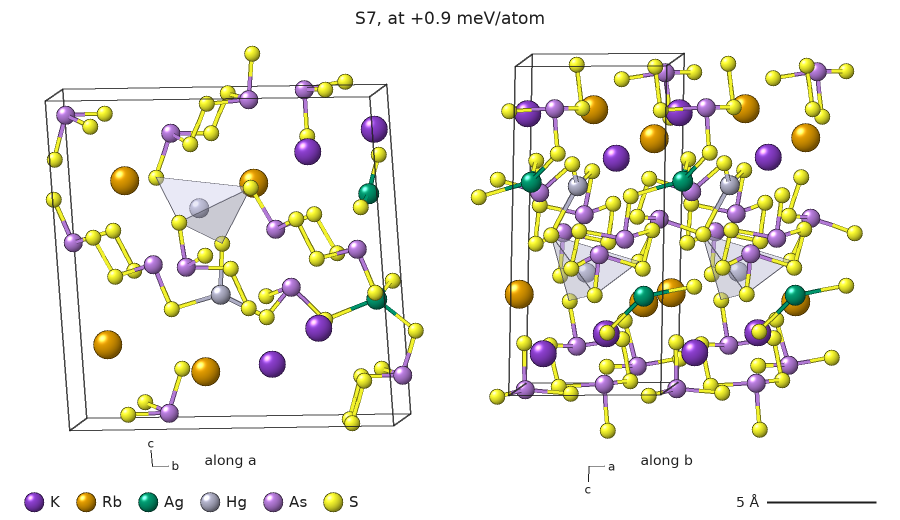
S7, at +0.9 meV/atom, seen along a (left) and along b (right), with its conventional cell outlined. Polyhedra are drawn round Hg where four to nine neighbours enclose it, and the bonds of K and Rb are left out.

S8, with 60 atoms in the cell that was calculated:
P1; a 7.021, b 14.959, c 15.221, α 93.3, β 91.4, γ 100.2
K 0.221 0.965 0.875
K 0.020 0.574 0.706
K 0.650 0.769 0.289
K 0.042 0.585 0.157
Rb 0.832 0.127 0.256
Rb 0.787 0.219 0.750
Rb 0.460 0.403 0.155
Rb 0.607 0.778 0.822
Ag 0.874 0.971 0.703
Ag 0.107 0.922 0.351
Hg 0.425 0.416 0.649
Hg 0.361 0.457 0.384
As 0.265 0.998 0.129
As 0.227 0.009 0.544
As 0.734 0.909 0.529
As 0.738 0.047 0.946
As 0.915 0.306 0.048
As 0.894 0.390 0.494
As 0.396 0.261 0.480
As 0.362 0.345 0.876
As 0.581 0.604 0.983
As 0.535 0.651 0.584
As 0.137 0.664 0.394
As 0.084 0.749 0.991
S 0.641 0.003 0.808
S 0.292 0.049 0.265
S 0.547 0.157 0.946
S 0.391 0.833 0.005
S 0.773 0.959 0.398
S 0.202 0.954 0.674
S 0.367 0.765 0.620
S 0.423 0.830 0.504
S 0.434 0.880 0.135
S 0.535 0.088 0.571
S 0.619 0.217 0.071
S 0.569 0.148 0.453
S 0.302 0.285 0.741
S 0.961 0.359 0.183
S 0.193 0.461 0.866
S 0.030 0.137 0.923
S 0.431 0.308 0.345
S 0.778 0.385 0.628
S 0.060 0.126 0.575
S 0.087 0.185 0.456
S 0.095 0.190 0.051
S 0.196 0.468 0.533
S 0.270 0.524 0.990
S 0.342 0.594 0.313
S 0.081 0.747 0.849
S 0.612 0.625 0.123
S 0.911 0.866 0.005
S 0.668 0.420 0.853
S 0.120 0.761 0.292
S 0.503 0.584 0.710
S 0.765 0.518 0.474
S 0.848 0.566 0.355
S 0.737 0.480 0.978
S 0.835 0.733 0.625
S 0.958 0.916 0.135
S 0.900 0.792 0.507
K has 7 to 9 S at 3.05–3.76 Å (uncounted ones from 3.81); Rb has 8 or 9 S at 3.19–3.94 Å; Ag has 2 or 3 S at 2.40–2.61 Å; Hg has 3 or 4 S at 2.39–2.63 Å; As has 3 S at 2.14–2.32 Å; S–S contacts of 2.06–2.08 Å.
Volume 26.16 Å³/atom. Energy +1.0 meV/atom.
By those neighbours, the K polyhedra share corners, edges and faces with one another and form chains; the Rb polyhedra share corners and edges with one another and form chains; no two Ag share an anion; the Hg polyhedra share corners with one another and form isolated groups; no two As share an anion. All the bonds between cations and anions together form sheets.

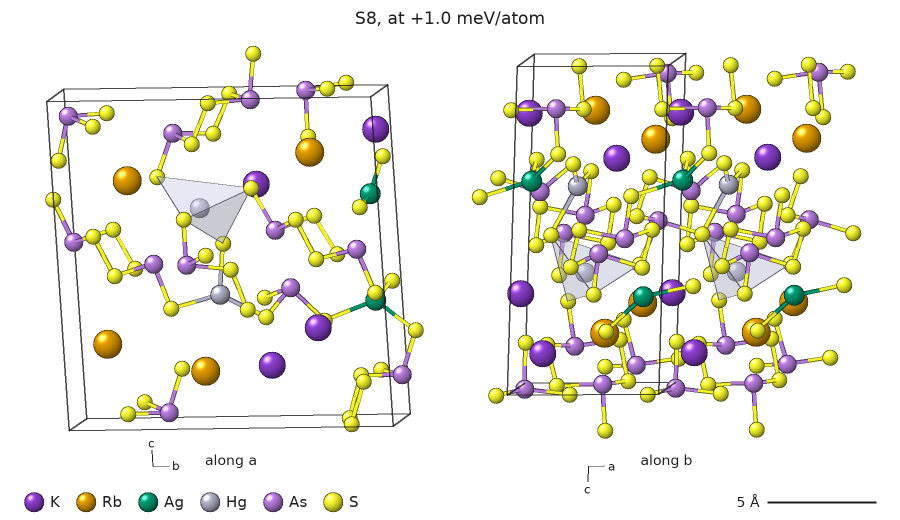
S8, at +1.0 meV/atom, seen along a (left) and along b (right), with its conventional cell outlined. Polyhedra are drawn round Hg where four to nine neighbours enclose it, and the bonds of K and Rb are left out.

S9, with 60 atoms in the cell that was calculated:
P1; a 7.064, b 14.858, c 15.444, α 92.2, β 93.3, γ 101.8
K 0.241 0.971 0.881
K 0.795 0.222 0.756
K 0.031 0.576 0.712
K 0.683 0.772 0.289
Rb 0.893 0.124 0.266
Rb 0.499 0.391 0.169
Rb 0.617 0.776 0.828
Rb 0.080 0.588 0.163
Ag 0.886 0.970 0.717
Ag 0.346 0.910 0.344
Hg 0.420 0.411 0.658
Hg 0.344 0.457 0.391
As 0.300 0.000 0.126
As 0.213 0.003 0.558
As 0.715 0.908 0.536
As 0.757 0.048 0.947
As 0.943 0.306 0.055
As 0.885 0.387 0.508
As 0.377 0.260 0.491
As 0.375 0.340 0.883
As 0.590 0.598 0.993
As 0.531 0.646 0.594
As 0.141 0.664 0.405
As 0.100 0.748 0.992
S 0.652 0.009 0.810
S 0.350 0.055 0.259
S 0.572 0.157 0.948
S 0.412 0.833 0.007
S 0.698 0.957 0.406
S 0.194 0.941 0.684
S 0.363 0.755 0.634
S 0.403 0.826 0.521
S 0.465 0.882 0.135
S 0.522 0.089 0.582
S 0.647 0.212 0.074
S 0.535 0.145 0.461
S 0.309 0.278 0.750
S 0.995 0.352 0.190
S 0.204 0.453 0.870
S 0.050 0.142 0.928
S 0.359 0.300 0.354
S 0.777 0.385 0.639
S 0.051 0.118 0.594
S 0.062 0.184 0.479
S 0.120 0.190 0.056
S 0.194 0.467 0.542
S 0.281 0.512 0.994
S 0.367 0.605 0.336
S 0.090 0.749 0.852
S 0.614 0.617 0.133
S 0.935 0.867 0.007
S 0.680 0.420 0.864
S 0.117 0.764 0.304
S 0.520 0.579 0.721
S 0.764 0.516 0.477
S 0.864 0.554 0.358
S 0.749 0.478 0.989
S 0.833 0.733 0.628
S 0.993 0.915 0.136
S 0.879 0.792 0.510
K has 6 to 9 S at 3.05–3.69 Å (uncounted ones from 3.73); Rb has 8 or 10 S at 3.23–4.08 Å (uncounted ones from 4.12); Ag has 2 or 3 S at 2.38–2.57 Å; Hg has 3 or 4 S at 2.37–2.66 Å; As has 3 S at 2.15–2.34 Å; S–S contacts of 2.06–2.08 Å.
Volume 26.36 Å³/atom. Energy +1.1 meV/atom.
By those neighbours, the K polyhedra share corners and edges with one another and form isolated groups and sheets; the Rb polyhedra share corners, edges and faces with one another and form chains; no two Ag share an anion; the Hg polyhedra share corners with one another and form isolated groups; no two As share an anion. All the bonds between cations and anions together form sheets.

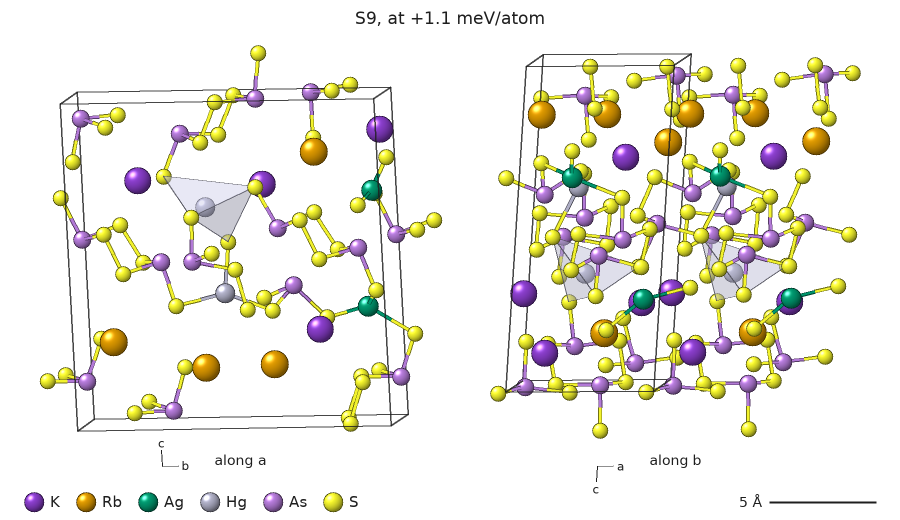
S9, at +1.1 meV/atom, seen along a (left) and along b (right), with its conventional cell outlined. Polyhedra are drawn round Hg where four to nine neighbours enclose it, and the bonds of K and Rb are left out.

S10, with 60 atoms in the cell that was calculated:
P1; a 7.056, b 14.872, c 15.410, α 92.8, β 92.3, γ 101.8
K 0.219 0.963 0.871
K 0.474 0.389 0.149
K 0.601 0.771 0.823
K 0.680 0.775 0.279
Rb 0.875 0.125 0.252
Rb 0.786 0.215 0.747
Rb 0.012 0.572 0.701
Rb 0.069 0.588 0.158
Ag 0.869 0.967 0.704
Ag 0.345 0.914 0.338
Hg 0.415 0.416 0.645
Hg 0.346 0.462 0.376
As 0.286 0.997 0.117
As 0.207 0.011 0.544
As 0.708 0.915 0.528
As 0.739 0.043 0.943
As 0.931 0.304 0.043
As 0.883 0.390 0.491
As 0.372 0.265 0.473
As 0.367 0.340 0.870
As 0.581 0.596 0.988
As 0.526 0.654 0.587
As 0.136 0.670 0.400
As 0.070 0.745 0.986
S 0.638 0.993 0.808
S 0.343 0.055 0.249
S 0.556 0.154 0.940
S 0.386 0.825 0.997
S 0.695 0.960 0.397
S 0.197 0.959 0.674
S 0.359 0.763 0.631
S 0.398 0.831 0.516
S 0.443 0.876 0.124
S 0.513 0.098 0.566
S 0.633 0.214 0.064
S 0.535 0.152 0.444
S 0.305 0.281 0.736
S 0.984 0.353 0.177
S 0.199 0.454 0.862
S 0.033 0.134 0.918
S 0.366 0.306 0.336
S 0.760 0.376 0.620
S 0.040 0.126 0.576
S 0.058 0.187 0.459
S 0.105 0.188 0.045
S 0.191 0.469 0.530
S 0.271 0.511 0.987
S 0.362 0.612 0.328
S 0.053 0.746 0.846
S 0.599 0.610 0.128
S 0.912 0.866 0.004
S 0.674 0.420 0.853
S 0.114 0.769 0.299
S 0.514 0.583 0.711
S 0.758 0.519 0.470
S 0.857 0.564 0.353
S 0.738 0.475 0.980
S 0.828 0.742 0.621
S 0.976 0.916 0.132
S 0.876 0.800 0.502
K has 7 or 8 S at 3.03–3.78 Å (uncounted ones from 3.83); Rb has 8 to 10 S at 3.18–4.06 Å; Ag has 2 or 3 S at 2.40–2.56 Å; Hg has 3 or 4 S at 2.37–2.66 Å; As has 3 S at 2.15–2.33 Å; S–S contacts of 2.06–2.08 Å.
Volume 26.32 Å³/atom. Energy +1.3 meV/atom.
By those neighbours, the K polyhedra share corners and edges with one another and form chains; the Rb polyhedra share corners and edges with one another and form chains; no two Ag share an anion; the Hg polyhedra share corners with one another and form isolated groups; no two As share an anion. All the bonds between cations and anions together form sheets.

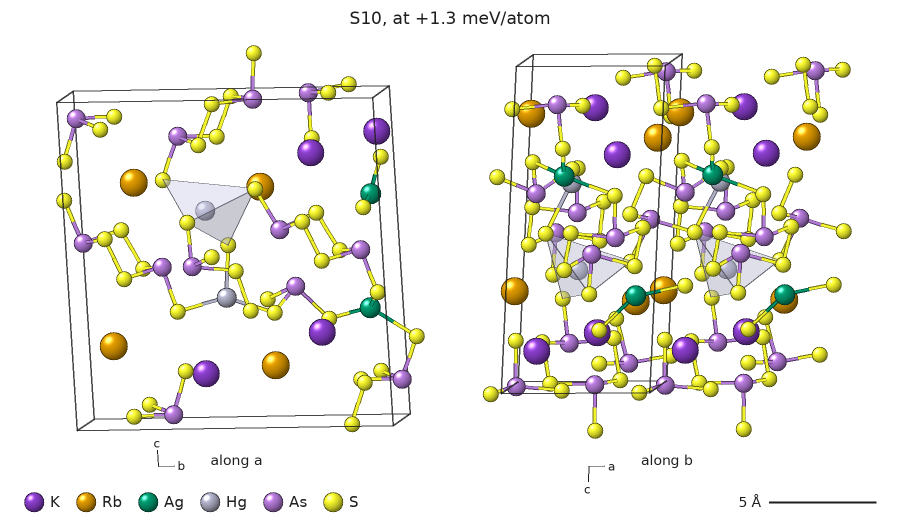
S10, at +1.3 meV/atom, seen along a (left) and along b (right), with its conventional cell outlined. Polyhedra are drawn round Hg where four to nine neighbours enclose it, and the bonds of K and Rb are left out.

S11, with 60 atoms in the cell that was calculated:
P1; a 7.046, b 14.890, c 15.449, α 92.4, β 92.9, γ 101.7
K 0.228 0.967 0.874
K 0.482 0.390 0.155
K 0.025 0.580 0.703
K 0.681 0.775 0.281
Rb 0.884 0.126 0.257
Rb 0.788 0.223 0.749
Rb 0.608 0.775 0.824
Rb 0.072 0.588 0.159
Ag 0.875 0.973 0.708
Ag 0.346 0.914 0.339
Hg 0.413 0.416 0.648
Hg 0.345 0.461 0.380
As 0.291 0.000 0.119
As 0.207 0.010 0.548
As 0.711 0.913 0.530
As 0.747 0.047 0.943
As 0.938 0.306 0.047
As 0.880 0.392 0.498
As 0.380 0.265 0.478
As 0.365 0.343 0.874
As 0.583 0.597 0.991
As 0.525 0.652 0.588
As 0.137 0.670 0.400
As 0.085 0.748 0.988
S 0.642 0.004 0.807
S 0.343 0.057 0.251
S 0.562 0.157 0.944
S 0.399 0.830 0.002
S 0.698 0.960 0.399
S 0.194 0.954 0.676
S 0.358 0.762 0.630
S 0.399 0.831 0.516
S 0.454 0.881 0.129
S 0.516 0.095 0.570
S 0.640 0.215 0.068
S 0.536 0.149 0.449
S 0.303 0.283 0.740
S 0.994 0.354 0.181
S 0.197 0.458 0.863
S 0.041 0.139 0.921
S 0.364 0.305 0.341
S 0.771 0.391 0.630
S 0.046 0.126 0.582
S 0.063 0.191 0.466
S 0.113 0.190 0.048
S 0.190 0.470 0.532
S 0.272 0.513 0.988
S 0.364 0.611 0.330
S 0.078 0.747 0.848
S 0.600 0.610 0.131
S 0.923 0.867 0.003
S 0.673 0.423 0.857
S 0.116 0.769 0.299
S 0.510 0.583 0.713
S 0.760 0.521 0.471
S 0.859 0.562 0.352
S 0.739 0.476 0.984
S 0.828 0.739 0.623
S 0.983 0.916 0.131
S 0.876 0.797 0.505
K has 7 or 8 S at 3.05–3.79 Å (uncounted ones from 3.82); Rb has 8 to 10 S at 3.18–3.98 Å; Ag has 2 or 3 S at 2.40–2.57 Å; Hg has 3 or 4 S at 2.37–2.65 Å; As has 3 S at 2.15–2.33 Å; S–S contacts of 2.06–2.08 Å.
Volume 26.38 Å³/atom. Energy +1.3 meV/atom.
By those neighbours, the K polyhedra share corners with one another and form chains; the Rb polyhedra share corners with one another and form chains; no two Ag share an anion; the Hg polyhedra share corners with one another and form isolated groups; no two As share an anion. All the bonds between cations and anions together form sheets.

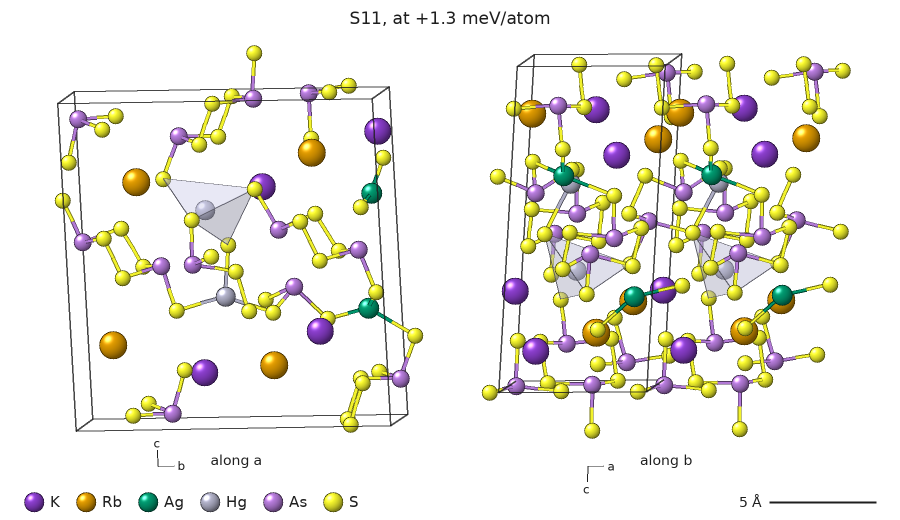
S11, at +1.3 meV/atom, seen along a (left) and along b (right), with its conventional cell outlined. Polyhedra are drawn round Hg where four to nine neighbours enclose it, and the bonds of K and Rb are left out.

S12, with 60 atoms in the cell that was calculated:
P1; a 7.048, b 14.942, c 15.170, α 93.0, β 90.9, γ 100.5
K 0.218 0.969 0.873
K 0.787 0.218 0.748
K 0.644 0.770 0.286
K 0.037 0.584 0.156
Rb 0.822 0.128 0.255
Rb 0.453 0.402 0.154
Rb 0.004 0.567 0.707
Rb 0.600 0.779 0.818
Ag 0.872 0.972 0.703
Ag 0.101 0.922 0.349
Hg 0.423 0.414 0.649
Hg 0.357 0.458 0.383
As 0.259 0.001 0.128
As 0.225 0.007 0.544
As 0.727 0.909 0.527
As 0.733 0.049 0.943
As 0.909 0.307 0.048
As 0.892 0.386 0.490
As 0.385 0.259 0.480
As 0.363 0.341 0.876
As 0.578 0.602 0.980
As 0.532 0.650 0.581
As 0.132 0.664 0.393
As 0.082 0.752 0.991
S 0.637 0.009 0.804
S 0.285 0.052 0.264
S 0.544 0.158 0.944
S 0.388 0.838 0.003
S 0.767 0.959 0.396
S 0.192 0.947 0.672
S 0.360 0.761 0.617
S 0.419 0.829 0.502
S 0.430 0.884 0.134
S 0.529 0.088 0.572
S 0.611 0.217 0.070
S 0.561 0.149 0.453
S 0.300 0.282 0.741
S 0.954 0.358 0.183
S 0.195 0.457 0.867
S 0.024 0.140 0.920
S 0.429 0.308 0.345
S 0.765 0.369 0.622
S 0.054 0.122 0.575
S 0.079 0.182 0.455
S 0.087 0.191 0.050
S 0.192 0.465 0.533
S 0.269 0.521 0.990
S 0.336 0.594 0.312
S 0.077 0.750 0.848
S 0.612 0.625 0.120
S 0.908 0.869 0.005
S 0.668 0.416 0.851
S 0.114 0.761 0.290
S 0.503 0.581 0.708
S 0.761 0.515 0.476
S 0.843 0.566 0.356
S 0.735 0.479 0.976
S 0.828 0.733 0.622
S 0.953 0.919 0.135
S 0.895 0.793 0.504
K has 7 or 8 S at 3.05–3.72 Å (uncounted ones from 3.73); Rb has 8 to 10 S at 3.27–3.86 Å (uncounted ones from 3.94); Ag has 2 or 3 S at 2.40–2.61 Å; Hg has 3 or 4 S at 2.38–2.64 Å; As has 3 S at 2.14–2.32 Å; S–S contacts of 2.06–2.08 Å.
Volume 26.14 Å³/atom. Energy +1.4 meV/atom.
By those neighbours, the K polyhedra share corners and edges with one another and form chains; the Rb polyhedra share corners, edges and faces with one another and form chains; no two Ag share an anion; the Hg polyhedra share corners with one another and form isolated groups; no two As share an anion. All the bonds between cations and anions together form sheets.

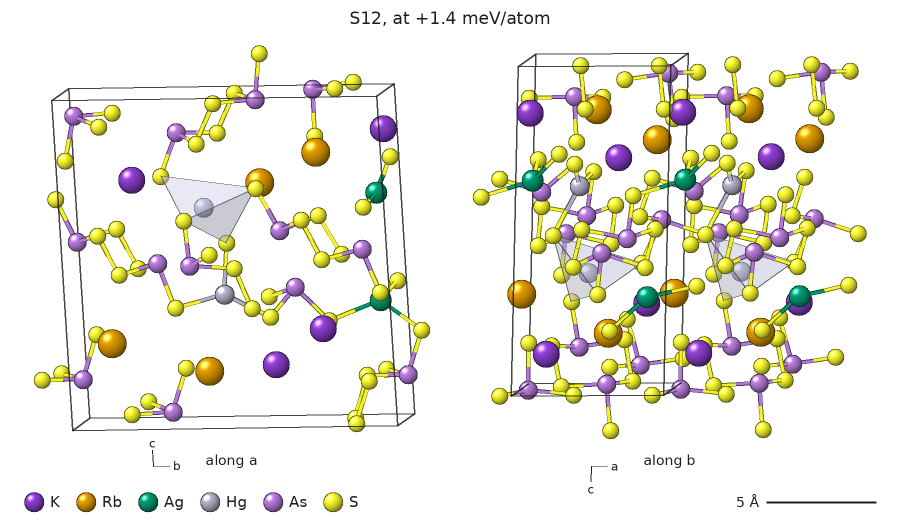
S12, at +1.4 meV/atom, seen along a (left) and along b (right), with its conventional cell outlined. Polyhedra are drawn round Hg where four to nine neighbours enclose it, and the bonds of K and Rb are left out.

S37, with 60 atoms in the cell that was calculated:
P1; a 6.867, b 14.840, c 15.727, α 94.5, β 93.1, γ 98.0
K 0.175 0.914 0.861
K 0.234 0.948 0.343
K 0.651 0.744 0.277
K 0.042 0.563 0.154
Rb 0.849 0.138 0.233
Rb 0.822 0.220 0.758
Rb 0.456 0.382 0.157
Rb 0.057 0.603 0.715
Ag 0.736 0.961 0.673
Ag 0.714 0.784 0.842
Hg 0.438 0.381 0.638
Hg 0.406 0.449 0.405
As 0.301 0.015 0.112
As 0.174 0.027 0.584
As 0.759 0.921 0.486
As 0.703 0.024 0.947
As 0.913 0.291 0.022
As 0.927 0.400 0.513
As 0.408 0.244 0.482
As 0.362 0.340 0.869
As 0.561 0.594 0.981
As 0.565 0.696 0.603
As 0.169 0.651 0.386
As 0.082 0.748 0.032
S 0.621 0.938 0.826
S 0.358 0.103 0.229
S 0.525 0.140 0.919
S 0.393 0.823 0.017
S 0.762 0.946 0.353
S 0.086 0.034 0.714
S 0.420 0.829 0.612
S 0.442 0.848 0.484
S 0.469 0.893 0.136
S 0.503 0.092 0.607
S 0.606 0.212 0.037
S 0.546 0.114 0.480
S 0.312 0.272 0.739
S 0.951 0.344 0.156
S 0.178 0.456 0.859
S 0.004 0.099 0.917
S 0.524 0.302 0.368
S 0.814 0.400 0.643
S 0.035 0.155 0.561
S 0.094 0.184 0.437
S 0.086 0.170 0.035
S 0.246 0.475 0.550
S 0.254 0.509 0.984
S 0.359 0.564 0.312
S 0.999 0.709 0.896
S 0.595 0.605 0.119
S 0.906 0.867 0.032
S 0.663 0.415 0.849
S 0.129 0.738 0.284
S 0.557 0.655 0.732
S 0.804 0.532 0.487
S 0.873 0.552 0.363
S 0.733 0.472 0.973
S 0.881 0.772 0.615
S 0.999 0.945 0.145
S 0.921 0.796 0.489
K has 6 or 7 S at 3.08–3.62 Å (uncounted ones from 3.69); Rb has 7 to 9 S at 3.23–3.78 Å; Ag has 3 or 4 S at 2.48–2.91 Å; Hg has 3 S at 2.39–2.60 Å; As has 3 S at 2.15–2.33 Å; S–S contacts of 2.06–2.08 Å.
Volume 26.31 Å³/atom. Energy +2.5 meV/atom.
By those neighbours, the K polyhedra share corners and edges with one another and form isolated groups and chains; the Rb polyhedra share corners and edges with one another and form chains; the Ag polyhedra share corners with one another and form isolated groups; the Hg polyhedra share corners with one another and form isolated groups; no two As share an anion. All the bonds between cations and anions together form sheets.

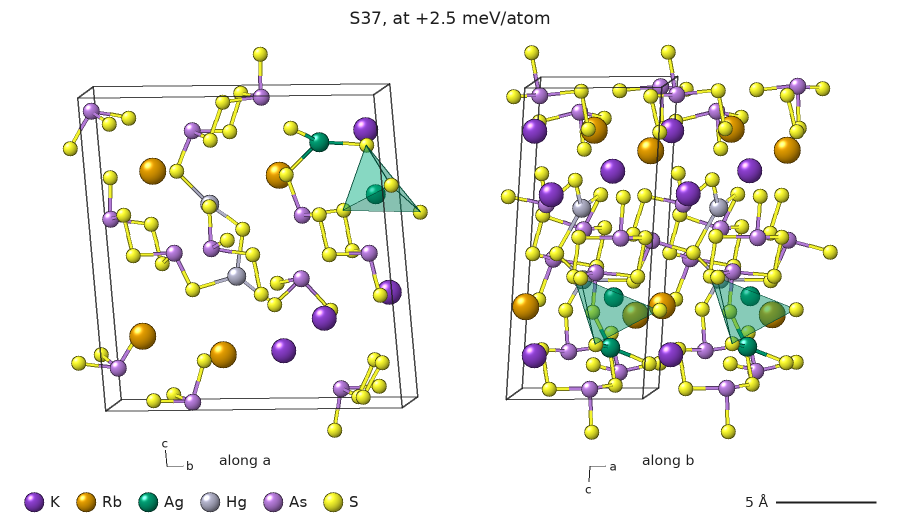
S37, at +2.5 meV/atom, seen along a (left) and along b (right), with its conventional cell outlined. Polyhedra are drawn round Ag where four to nine neighbours enclose it, and the bonds of K and Rb are left out.

S47, with 60 atoms in the cell that was calculated:
P1; a 6.992, b 14.332, c 15.999, α 95.1, β 93.6, γ 99.0
K 0.181 0.910 0.861
K 0.239 0.963 0.358
K 0.656 0.748 0.284
K 0.036 0.563 0.157
Rb 0.840 0.129 0.234
Rb 0.862 0.239 0.763
Rb 0.438 0.364 0.161
Rb 0.061 0.596 0.702
Ag 0.741 0.974 0.676
Ag 0.726 0.767 0.838
Hg 0.476 0.449 0.655
Hg 0.405 0.447 0.398
As 0.288 0.009 0.108
As 0.198 0.024 0.598
As 0.750 0.927 0.495
As 0.692 0.010 0.936
As 0.895 0.286 0.020
As 0.933 0.401 0.502
As 0.412 0.254 0.497
As 0.378 0.347 0.859
As 0.567 0.599 0.997
As 0.570 0.685 0.591
As 0.163 0.655 0.383
As 0.076 0.734 0.021
S 0.615 0.919 0.815
S 0.349 0.102 0.223
S 0.519 0.129 0.907
S 0.385 0.814 0.012
S 0.759 0.955 0.365
S 0.095 0.040 0.722
S 0.406 0.812 0.607
S 0.441 0.841 0.484
S 0.459 0.887 0.130
S 0.516 0.101 0.627
S 0.590 0.200 0.026
S 0.566 0.125 0.504
S 0.336 0.306 0.723
S 0.932 0.337 0.152
S 0.198 0.466 0.862
S 0.991 0.092 0.912
S 0.528 0.297 0.379
S 0.807 0.391 0.626
S 0.046 0.147 0.564
S 0.115 0.174 0.444
S 0.066 0.163 0.031
S 0.243 0.487 0.536
S 0.261 0.511 0.989
S 0.346 0.565 0.309
S 0.008 0.695 0.886
S 0.590 0.600 0.132
S 0.901 0.856 0.024
S 0.678 0.431 0.854
S 0.129 0.748 0.285
S 0.558 0.630 0.716
S 0.800 0.533 0.479
S 0.863 0.557 0.358
S 0.735 0.474 0.981
S 0.874 0.773 0.617
S 0.992 0.932 0.139
S 0.921 0.801 0.495
K has 6 or 7 S at 3.05–3.65 Å (uncounted ones from 3.69); Rb has 7 to 10 S at 3.21–3.95 Å (uncounted ones from 3.87); Ag has 3 S at 2.47–2.72 Å; Hg has 3 or 4 S at 2.39–2.66 Å; As has 3 S at 2.15–2.33 Å; S–S contacts of 2.06–2.08 Å.
Volume 26.20 Å³/atom. Energy +2.7 meV/atom.
By those neighbours, the K polyhedra share corners, edges and faces with one another and form isolated groups and chains; the Rb polyhedra share corners, edges and faces with one another and form chains; the Ag polyhedra share corners with one another and form isolated groups; the Hg polyhedra share corners with one another and form isolated groups; no two As share an anion. All the bonds between cations and anions together form sheets.

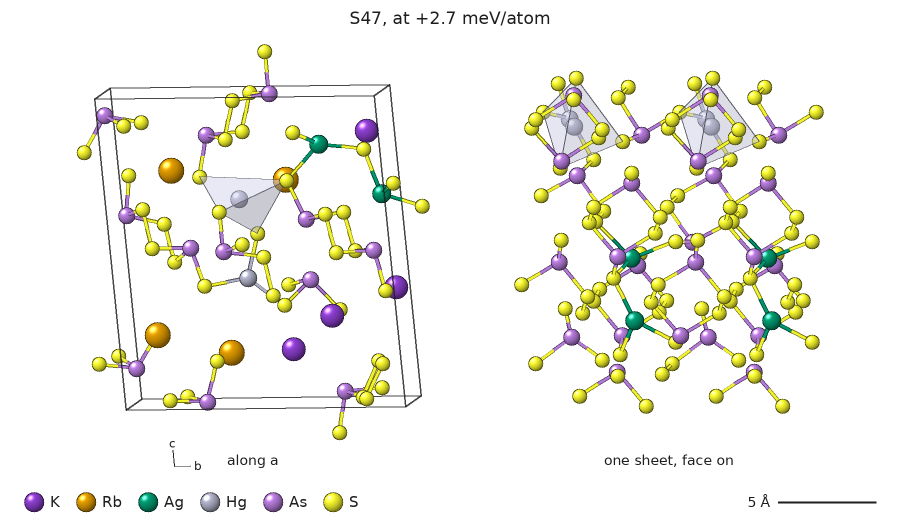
S47, at +2.7 meV/atom, seen along a (left) and as one sheet, face on (right), with its conventional cell outlined. Polyhedra are drawn round Hg where four to nine neighbours enclose it, and the bonds of K and Rb are left out.

S62, with 60 atoms in the cell that was calculated:
P1; a 7.033, b 15.039, c 15.111, α 90.7, β 98.7, γ 90.6
K 0.684 0.217 0.910
K 0.521 0.216 0.205
K 0.372 0.722 0.240
K 0.967 0.857 0.418
Rb 0.134 0.724 0.843
Rb 0.145 0.241 0.757
Rb 0.522 0.840 0.586
Rb 0.028 0.297 0.444
Ag 0.068 0.196 0.095
Ag 0.572 0.350 0.572
Hg 0.904 0.670 0.095
Hg 0.642 0.609 0.548
As 0.726 0.877 0.993
As 0.809 0.443 0.008
As 0.272 0.489 0.099
As 0.253 0.041 0.946
As 0.064 0.949 0.688
As 0.102 0.521 0.614
As 0.630 0.500 0.749
As 0.612 0.117 0.651
As 0.419 0.034 0.390
As 0.472 0.430 0.357
As 0.867 0.619 0.347
As 0.924 0.007 0.232
S 0.274 0.185 0.977
S 0.699 0.734 0.961
S 0.423 0.051 0.827
S 0.628 0.016 0.146
S 0.222 0.626 0.048
S 0.818 0.319 0.081
S 0.655 0.414 0.246
S 0.575 0.526 0.172
S 0.566 0.883 0.114
S 0.501 0.421 0.935
S 0.363 0.926 0.770
S 0.466 0.536 0.862
S 0.665 0.251 0.708
S 0.033 0.815 0.633
S 0.790 0.133 0.538
S 0.951 0.054 0.865
S 0.607 0.641 0.704
S 0.261 0.397 0.636
S 0.977 0.403 0.894
S 0.940 0.519 0.822
S 0.889 0.931 0.804
S 0.824 0.468 0.535
S 0.718 0.014 0.473
S 0.666 0.700 0.418
S 0.982 0.150 0.244
S 0.378 0.893 0.363
S 0.102 0.992 0.118
S 0.315 0.148 0.575
S 0.871 0.728 0.247
S 0.525 0.296 0.408
S 0.252 0.542 0.489
S 0.160 0.660 0.428
S 0.248 0.029 0.508
S 0.187 0.387 0.272
S 0.035 0.866 0.065
S 0.104 0.507 0.215
K has 7 or 9 S at 3.02–3.74 Å; Rb has 7 to 9 S at 3.18–4.08 Å (uncounted ones from 3.85); Ag has 3 or 4 S at 2.47–2.62 Å; Hg has 3 or 4 S at 2.44–2.92 Å; As has 3 S at 2.15–2.32 Å; S–S contacts of 2.06–2.07 Å.
Volume 26.33 Å³/atom. Energy +3.2 meV/atom.
By those neighbours, the K polyhedra share corners, edges and faces with one another and form isolated groups and chains; the Rb polyhedra share corners and edges with one another and form chains; no two Ag share an anion; no two Hg share an anion; no two As share an anion. All the bonds between cations and anions together form sheets.

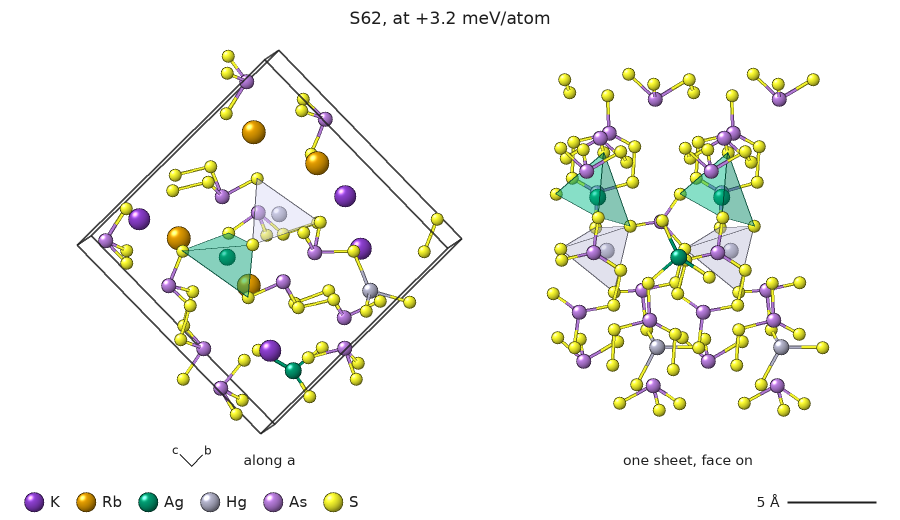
S62, at +3.2 meV/atom, seen along a (left) and as one sheet, face on (right), with its conventional cell outlined. Polyhedra are drawn round Ag and Hg where four to nine neighbours enclose it, and the bonds of K and Rb are left out.

S105, with 60 atoms in the cell that was calculated:
P1; a 6.947, b 15.015, c 15.402, α 92.5, β 92.5, γ 99.9
K 0.195 0.941 0.382
K 0.016 0.568 0.707
K 0.716 0.820 0.786
K 0.087 0.597 0.139
Rb 0.762 0.094 0.232
Rb 0.805 0.213 0.753
Rb 0.533 0.429 0.165
Rb 0.650 0.757 0.282
Ag 0.215 0.229 0.232
Ag 0.254 0.916 0.805
Hg 0.426 0.422 0.657
Hg 0.366 0.447 0.395
As 0.255 0.011 0.103
As 0.146 0.014 0.592
As 0.725 0.907 0.519
As 0.684 0.048 0.947
As 0.939 0.301 0.042
As 0.889 0.389 0.492
As 0.353 0.245 0.490
As 0.376 0.347 0.878
As 0.614 0.610 0.967
As 0.527 0.651 0.585
As 0.147 0.650 0.380
As 0.139 0.761 0.980
S 0.592 0.010 0.812
S 0.271 0.071 0.237
S 0.538 0.174 0.947
S 0.441 0.849 0.006
S 0.720 0.950 0.387
S 0.042 0.006 0.722
S 0.367 0.767 0.624
S 0.413 0.826 0.506
S 0.432 0.899 0.133
S 0.471 0.085 0.609
S 0.626 0.234 0.070
S 0.503 0.123 0.482
S 0.314 0.289 0.745
S 0.035 0.346 0.177
S 0.212 0.465 0.863
S 0.000 0.115 0.920
S 0.459 0.298 0.363
S 0.766 0.377 0.621
S 0.992 0.136 0.570
S 0.046 0.175 0.445
S 0.078 0.175 0.043
S 0.196 0.467 0.534
S 0.303 0.532 0.982
S 0.342 0.571 0.304
S 0.154 0.752 0.839
S 0.657 0.639 0.105
S 0.960 0.875 0.974
S 0.688 0.417 0.854
S 0.135 0.750 0.283
S 0.524 0.589 0.713
S 0.763 0.519 0.467
S 0.849 0.554 0.344
S 0.768 0.486 0.973
S 0.840 0.726 0.611
S 0.954 0.922 0.102
S 0.886 0.785 0.493
K has 6 to 9 S at 3.04–3.83 Å (uncounted ones from 3.81); Rb has 8 to 10 S at 3.18–3.90 Å; Ag has 3 S at 2.47–2.63 Å; Hg has 3 or 4 S at 2.40–2.65 Å; As has 3 S at 2.15–2.34 Å; S–S contacts of 2.06–2.07 Å.
Volume 26.32 Å³/atom. Energy +3.7 meV/atom.
By those neighbours, the K polyhedra share corners, edges and faces with one another and form chains; the Rb polyhedra share corners, edges and faces with one another and form chains and sheets; no two Ag share an anion; the Hg polyhedra share corners with one another and form isolated groups; no two As share an anion. All the bonds between cations and anions together form sheets.

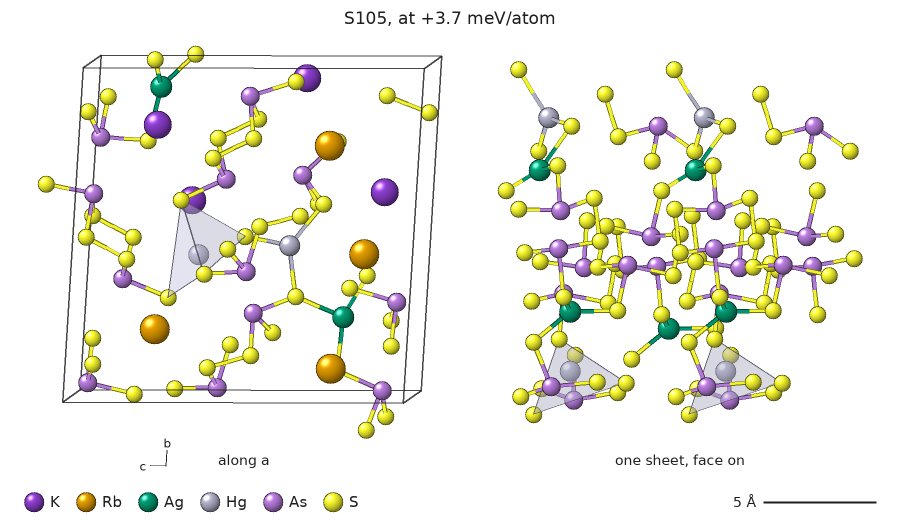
S105, at +3.7 meV/atom, seen along a (left) and as one sheet, face on (right), with its conventional cell outlined. Polyhedra are drawn round Hg where four to nine neighbours enclose it, and the bonds of K and Rb are left out.

S164, with 60 atoms in the cell that was calculated:
P1; a 6.950, b 14.726, c 15.709, α 96.0, β 93.3, γ 98.6
K 0.184 0.913 0.864
K 0.233 0.956 0.357
K 0.647 0.751 0.277
K 0.050 0.560 0.141
Rb 0.822 0.138 0.240
Rb 0.848 0.223 0.766
Rb 0.429 0.366 0.167
Rb 0.063 0.580 0.730
Ag 0.815 0.935 0.700
Ag 0.718 0.756 0.845
Hg 0.463 0.422 0.634
Hg 0.391 0.457 0.398
As 0.278 0.022 0.121
As 0.191 0.035 0.591
As 0.755 0.924 0.506
As 0.696 0.006 0.949
As 0.860 0.280 0.019
As 0.918 0.408 0.497
As 0.386 0.257 0.489
As 0.417 0.327 0.839
As 0.558 0.603 0.986
As 0.562 0.688 0.602
As 0.154 0.658 0.382
As 0.089 0.750 0.038
S 0.622 0.912 0.828
S 0.332 0.115 0.239
S 0.508 0.114 0.915
S 0.392 0.832 0.028
S 0.756 0.952 0.374
S 0.121 0.049 0.724
S 0.409 0.816 0.621
S 0.441 0.847 0.497
S 0.464 0.909 0.147
S 0.508 0.109 0.614
S 0.564 0.192 0.034
S 0.550 0.135 0.489
S 0.232 0.374 0.740
S 0.916 0.342 0.151
S 0.279 0.385 0.957
S 0.986 0.088 0.918
S 0.506 0.309 0.373
S 0.799 0.392 0.626
S 0.031 0.155 0.566
S 0.085 0.180 0.441
S 0.051 0.168 0.035
S 0.225 0.492 0.539
S 0.248 0.517 0.937
S 0.342 0.571 0.306
S 0.034 0.711 0.900
S 0.571 0.595 0.123
S 0.900 0.863 0.039
S 0.694 0.438 0.842
S 0.117 0.746 0.280
S 0.556 0.633 0.726
S 0.789 0.539 0.478
S 0.857 0.559 0.355
S 0.729 0.483 0.971
S 0.877 0.767 0.623
S 0.986 0.944 0.155
S 0.918 0.798 0.499
K has 7 or 8 S at 3.12–3.73 Å (uncounted ones from 3.80); Rb has 8 or 9 S at 3.16–3.98 Å (uncounted ones from 4.07); Ag has 3 S at 2.49–2.74 Å; Hg has 3 S at 2.38–2.59 Å; As has 3 S at 2.15–2.37 Å; S–S contacts of 2.04–2.08 Å.
Volume 26.27 Å³/atom. Energy +4.4 meV/atom.
By those neighbours, the K polyhedra share corners, edges and faces with one another and form isolated groups and chains; the Rb polyhedra share corners and faces with one another and form chains; the Ag polyhedra share corners with one another and form isolated groups; the Hg polyhedra share corners with one another and form isolated groups; no two As share an anion. All the bonds between cations and anions together form a three-dimensional network.

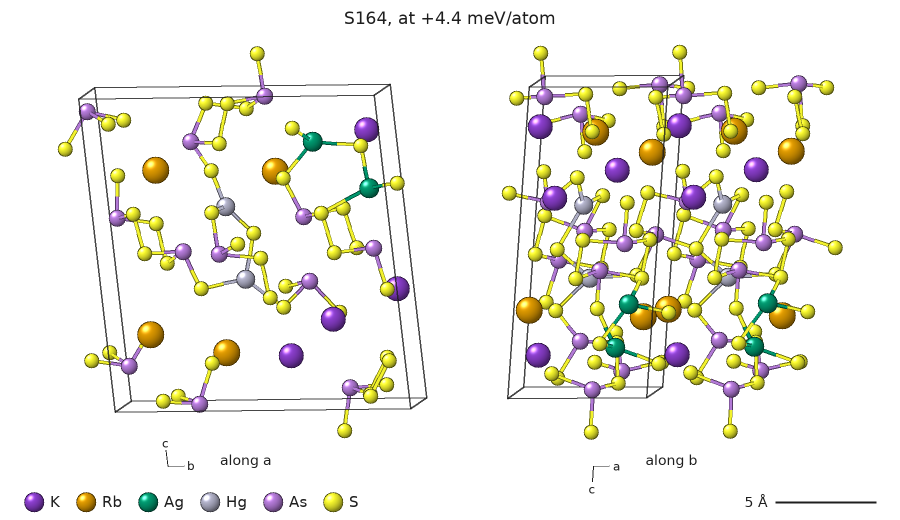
S164, at +4.4 meV/atom, seen along a (left) and along b (right), with its conventional cell outlined. The bonds of K and Rb are left out.

The lowest state's formation energy from the elements is -0.442 eV per atom. It lies at +34.5 meV/atom against the lowest mixture of the competing phases that were tried.
